# Piezoelectricity, polarisation and second harmonics: K4TaNbVSbO12, polymorph S14

The nominal charges in K4TaNbVSbO12 are K +1, Ta +5, Nb +5, V +5, Sb +5 and O -2.

The state of this polymorph that was run is S39.

## Strained cells

The point group m has no inversion centre, so a strain can polarise the crystal. The relaxed cell was strained in each of the six ways, in both senses, with the atoms held at their fractional places. Each cell gave its polarisation as a Berry phase, its stress and its forces, in r²SCAN+rVV10 in our DFT code, on a mesh of 5×3×2 k-points. Shears are engineering strains, and a positive stress is a tension. The phases are along the cell's three vectors, in cycles, and only their changes mean anything. For each cell our DFT code printed the axis, the mesh, and the electronic, ionic and total phases, and returned the stress in GPa, as xx, yy, zz, yz, xz and xy, and the forces in eV/Å:

```
strain xx +1%
b1 5×3×2 -0.26669697 228.92390026 228.65720329
b2 5×3×2 -0.53342161 220.84780053 220.31437892
b3 5×3×2 -0.19865240 221.71199218 221.51333978
stress 3.2658 1.3274 0.8234 0.0000 -0.0007 0.0000
O1 0.00127 0.00000 -0.01404
O2 -0.00989 0.01008 -0.00075
O3 -0.00987 -0.01011 -0.00076
O4 0.01316 0.00000 -0.02595
O5 0.16362 -0.15572 0.00075
O6 0.16362 0.15571 0.00075
O7 0.00530 0.00000 0.01129
O8 0.03923 -0.03311 0.00085
O9 0.03922 0.03313 0.00085
O10 0.00024 0.00000 0.01306
O11 -0.01653 0.01398 -0.00114
O12 -0.01652 -0.01402 -0.00114
O13 0.00057 0.00000 0.00520
O14 -0.01004 0.00848 -0.00320
O15 -0.01004 -0.00848 -0.00320
O16 0.00668 -0.00001 -0.00249
O17 0.17357 -0.16099 -0.00016
O18 0.17357 0.16098 -0.00016
O19 0.00543 0.00000 0.00367
O20 -0.01137 0.00985 -0.00059
O21 -0.01136 -0.00989 -0.00059
O22 0.00139 0.00000 -0.01378
O23 -0.01293 0.01036 -0.00048
O24 -0.01293 -0.01035 -0.00048
O25 0.00009 0.00000 0.01279
O26 0.03874 -0.03204 -0.00150
O27 0.03873 0.03207 -0.00150
O28 0.00404 0.00000 -0.01124
O29 0.16935 -0.15930 -0.00102
O30 0.16935 0.15929 -0.00103
O31 0.01376 0.00000 0.02582
O32 0.00116 -0.00116 0.00212
O33 0.00115 0.00116 0.00212
O34 0.00083 0.00000 -0.00720
O35 0.03172 -0.02672 -0.00010
O36 0.03170 0.02674 -0.00010
K1 -0.00004 0.00000 -0.00397
K2 -0.01072 0.00000 -0.00126
K3 -0.00933 0.00000 -0.00498
K4 -0.00257 0.00000 0.00330
K5 -0.00136 0.00000 0.00415
K6 -0.00930 0.00000 0.00461
K7 -0.01231 0.00000 -0.00031
K8 0.00014 0.00000 0.00064
K9 -0.00015 0.00000 0.00151
K10 -0.01178 0.00000 0.00094
K11 -0.01087 0.00000 0.00054
K12 0.00031 0.00000 -0.00492
V1 -0.34153 0.00000 -0.00059
V2 -0.34546 0.00001 0.00047
V3 -0.34852 0.00000 -0.00045
Nb1 -0.01172 0.00004 -0.00543
Nb2 -0.00960 0.00004 -0.00106
Nb3 -0.02263 0.00004 0.00558
Sb1 -0.00977 0.00001 -0.00573
Sb2 -0.00130 0.00000 0.00236
Sb3 -0.00870 0.00001 0.00777
Ta1 -0.00867 -0.00003 0.00684
Ta2 0.00255 -0.00004 -0.00122
Ta3 0.00695 -0.00004 0.00461

strain xx -1%
b1 5×3×2 -0.26908773 228.92390026 228.65481253
b2 5×3×2 -0.53820249 220.84780053 220.30959804
b3 5×3×2 -0.19885449 221.71199218 221.51313769
stress -3.4695 -1.4740 -0.8790 0.0000 0.0009 0.0001
O1 -0.00087 0.00000 0.01241
O2 0.00961 -0.00985 0.00125
O3 0.00962 0.00982 0.00124
O4 -0.01509 0.00000 0.02655
O5 -0.16673 0.16415 -0.00053
O6 -0.16672 -0.16414 -0.00053
O7 -0.00700 -0.00001 -0.01400
O8 -0.03834 0.03370 -0.00206
O9 -0.03835 -0.03367 -0.00206
O10 -0.00013 0.00000 -0.01320
O11 0.01650 -0.01427 0.00064
O12 0.01651 0.01424 0.00064
O13 -0.00021 0.00000 -0.00775
O14 0.01159 -0.00955 0.00341
O15 0.01158 0.00955 0.00341
O16 -0.00825 -0.00001 0.00212
O17 -0.17731 0.16990 0.00037
O18 -0.17731 -0.16990 0.00038
O19 -0.00729 0.00000 -0.00679
O20 0.01119 -0.00974 -0.00072
O21 0.01121 0.00971 -0.00073
O22 -0.00095 0.00000 0.00898
O23 0.01472 -0.01164 0.00002
O24 0.01472 0.01165 0.00002
O25 0.00019 0.00000 -0.01019
O26 -0.03747 0.03217 0.00193
O27 -0.03748 -0.03213 0.00193
O28 -0.00623 0.00000 0.01175
O29 -0.17344 0.16805 0.00146
O30 -0.17343 -0.16804 0.00146
O31 -0.01601 0.00000 -0.02556
O32 -0.00053 0.00118 -0.00297
O33 -0.00054 -0.00118 -0.00297
O34 -0.00067 0.00000 0.00255
O35 -0.03030 0.02657 -0.00029
O36 -0.03031 -0.02655 -0.00029
K1 -0.00016 0.00000 0.00389
K2 0.01281 0.00000 0.00071
K3 0.01092 0.00000 0.00537
K4 0.00282 0.00000 -0.00265
K5 0.00134 0.00000 -0.00446
K6 0.01078 0.00000 -0.00529
K7 0.01428 0.00000 0.00046
K8 -0.00024 0.00000 0.00027
K9 0.00013 0.00000 -0.00150
K10 0.01332 0.00000 -0.00131
K11 0.01258 0.00000 -0.00028
K12 -0.00049 0.00000 0.00583
V1 0.34967 -0.00001 -0.00073
V2 0.35238 -0.00001 0.00054
V3 0.35782 -0.00001 -0.00022
Nb1 0.00967 0.00004 0.00431
Nb2 0.00706 0.00004 0.00583
Nb3 0.02162 0.00005 0.00140
Sb1 0.00793 0.00000 0.00199
Sb2 -0.00062 0.00000 -0.00083
Sb3 0.00779 0.00000 -0.00292
Ta1 0.00720 -0.00004 -0.00152
Ta2 -0.00507 -0.00004 0.00167
Ta3 -0.01039 -0.00004 -0.00245

strain yy +1%
b1 5×3×2 -0.26958444 228.92390026 228.65431582
b2 5×3×2 -0.53919634 220.84780053 220.30860419
b3 5×3×2 -0.19862851 221.71199218 221.51336367
stress 1.3255 3.5209 0.8036 0.0000 -0.0006 0.0001
O1 0.00221 0.00000 -0.01436
O2 -0.00818 0.01055 -0.00072
O3 -0.00816 -0.01059 -0.00072
O4 -0.00464 0.00000 -0.01923
O5 0.16579 -0.29165 -0.00092
O6 0.16579 0.29164 -0.00092
O7 -0.00515 0.00000 0.00501
O8 0.03356 -0.04178 0.00099
O9 0.03354 0.04181 0.00099
O10 -0.00097 0.00000 0.01380
O11 -0.01400 0.01833 -0.00159
O12 -0.01398 -0.01837 -0.00159
O13 0.00034 0.00000 0.00440
O14 -0.00758 0.00985 -0.00294
O15 -0.00758 -0.00985 -0.00294
O16 -0.00412 -0.00001 0.00298
O17 0.17283 -0.30288 0.00013
O18 0.17283 0.30288 0.00013
O19 -0.00730 0.00000 -0.00171
O20 -0.00842 0.01062 -0.00115
O21 -0.00840 -0.01066 -0.00115
O22 0.00233 0.00000 -0.01430
O23 -0.01021 0.01290 -0.00042
O24 -0.01020 -0.01290 -0.00042
O25 -0.00050 0.00000 0.01368
O26 0.03302 -0.04008 -0.00112
O27 0.03300 0.04011 -0.00112
O28 -0.00741 0.00000 -0.00448
O29 0.17015 -0.29845 0.00024
O30 0.17015 0.29844 0.00024
O31 -0.00460 0.00000 0.01905
O32 0.00196 -0.00393 0.00209
O33 0.00196 0.00393 0.00209
O34 -0.00004 0.00000 -0.00676
O35 0.02668 -0.03258 0.00032
O36 0.02666 0.03261 0.00033
K1 -0.00140 0.00000 0.00481
K2 -0.00438 0.00000 0.00430
K3 -0.00324 0.00000 0.00126
K4 0.00193 0.00000 -0.00389
K5 0.00147 0.00000 -0.00350
K6 -0.00293 0.00000 -0.00153
K7 -0.00071 0.00000 -0.00357
K8 -0.00019 0.00000 -0.00068
K9 0.00010 0.00000 0.00019
K10 -0.00097 0.00000 0.00332
K11 -0.00458 0.00000 -0.00408
K12 -0.00167 0.00000 0.00416
V1 -0.31687 0.00001 0.00083
V2 -0.32545 0.00000 0.00010
V3 -0.32571 0.00001 -0.00173
Nb1 -0.01692 0.00004 -0.00471
Nb2 -0.00872 0.00004 -0.00020
Nb3 -0.02746 0.00004 0.00501
Sb1 -0.01524 0.00000 -0.00318
Sb2 -0.00304 0.00000 0.00336
Sb3 -0.01220 0.00000 0.00587
Ta1 -0.01471 -0.00004 0.00431
Ta2 -0.00454 -0.00004 -0.00049
Ta3 0.00572 -0.00004 0.00216

strain yy -1%
b1 5×3×2 -0.26615454 228.92390026 228.65774572
b2 5×3×2 -0.53233647 220.84780053 220.31546406
b3 5×3×2 -0.19887846 221.71199218 221.51311372
stress -1.4762 -3.7436 -0.8588 0.0000 0.0008 0.0001
O1 -0.00182 0.00000 0.01280
O2 0.00863 -0.00985 0.00127
O3 0.00865 0.00983 0.00127
O4 0.00561 0.00000 0.01990
O5 -0.17891 0.30867 0.00115
O6 -0.17891 -0.30867 0.00115
O7 0.00560 0.00000 -0.00774
O8 -0.03387 0.04179 -0.00219
O9 -0.03388 -0.04177 -0.00219
O10 0.00133 0.00000 -0.01397
O11 0.01475 -0.01812 0.00112
O12 0.01477 0.01809 0.00112
O13 0.00009 0.00000 -0.00692
O14 0.00904 -0.01092 0.00314
O15 0.00903 0.01092 0.00314
O16 0.00482 -0.00001 -0.00326
O17 -0.18654 0.32042 0.00011
O18 -0.18654 -0.32042 0.00011
O19 0.00801 0.00000 -0.00156
O20 0.00876 -0.00993 -0.00019
O21 0.00877 0.00990 -0.00019
O22 -0.00196 0.00000 0.00953
O23 0.01195 -0.01413 -0.00006
O24 0.01195 0.01413 -0.00005
O25 0.00096 0.00000 -0.01112
O26 -0.03277 0.03950 0.00152
O27 -0.03279 -0.03948 0.00152
O28 0.00765 0.00000 0.00503
O29 -0.18430 0.31578 0.00019
O30 -0.18430 -0.31578 0.00019
O31 0.00539 0.00000 -0.01886
O32 -0.00181 0.00400 -0.00295
O33 -0.00181 -0.00400 -0.00295
O34 0.00040 0.00000 0.00203
O35 -0.02613 0.03182 -0.00075
O36 -0.02614 -0.03180 -0.00075
K1 0.00119 0.00000 -0.00524
K2 0.00456 0.00000 -0.00515
K3 0.00296 0.00000 -0.00108
K4 -0.00208 0.00000 0.00482
K5 -0.00173 0.00000 0.00350
K6 0.00254 0.00000 0.00110
K7 0.00044 0.00000 0.00389
K8 0.00011 0.00000 0.00166
K9 -0.00014 0.00000 -0.00014
K10 0.00039 0.00000 -0.00383
K11 0.00434 0.00000 0.00457
K12 0.00150 0.00000 -0.00364
V1 0.34360 0.00000 -0.00219
V2 0.35105 0.00000 0.00086
V3 0.35380 0.00000 0.00111
Nb1 0.01480 0.00004 0.00355
Nb2 0.00586 0.00004 0.00490
Nb3 0.02712 0.00004 0.00196
Sb1 0.01343 0.00001 -0.00058
Sb2 0.00095 0.00000 -0.00190
Sb3 0.01141 0.00001 -0.00104
Ta1 0.01505 -0.00003 0.00109
Ta2 0.00313 -0.00003 0.00102
Ta3 -0.00842 -0.00003 0.00017

strain zz +1%
b1 5×3×2 -0.26501912 228.92390026 228.65888115
b2 5×3×2 -0.53006507 220.84780053 220.31773546
b3 5×3×2 -0.19888251 221.71199218 221.51310967
stress 0.8182 0.7995 3.9439 0.0000 -0.0012 0.0001
O1 -0.00340 0.00000 -0.03068
O2 -0.01181 0.01570 -0.00005
O3 -0.01179 -0.01573 -0.00005
O4 -0.06509 0.00000 0.01850
O5 0.02881 -0.02571 0.00206
O6 0.02882 0.02572 0.00206
O7 -0.06630 0.00000 -0.05866
O8 0.01170 -0.00632 0.00120
O9 0.01168 0.00635 0.00120
O10 -0.00489 0.00000 0.07159
O11 -0.01060 0.01053 0.00180
O12 -0.01058 -0.01055 0.00179
O13 -0.00336 0.00000 -0.01838
O14 0.00101 0.00355 -0.00185
O15 0.00101 -0.00354 -0.00185
O16 -0.06360 -0.00001 0.08044
O17 0.02560 -0.02311 -0.00223
O18 0.02560 0.02312 -0.00223
O19 -0.06671 0.00000 -0.10770
O20 -0.01112 0.01509 0.00156
O21 -0.01110 -0.01512 0.00156
O22 -0.00187 0.00000 -0.02845
O23 0.00086 0.00009 -0.00019
O24 0.00086 -0.00009 -0.00019
O25 -0.00170 0.00000 0.06584
O26 0.00933 -0.00490 -0.00319
O27 0.00931 0.00493 -0.00319
O28 -0.06449 0.00000 0.10545
O29 0.02690 -0.02333 0.00023
O30 0.02691 0.02334 0.00023
O31 -0.06613 0.00000 -0.01955
O32 -0.00155 0.00551 0.00135
O33 -0.00155 -0.00551 0.00135
O34 -0.00575 0.00000 -0.04507
O35 0.01116 -0.01015 -0.00183
O36 0.01114 0.01017 -0.00182
K1 -0.00020 0.00000 -0.00091
K2 0.00440 0.00000 -0.00529
K3 0.00183 0.00000 0.00418
K4 0.00021 0.00000 0.00069
K5 0.00013 0.00000 -0.00016
K6 0.00234 0.00000 -0.00473
K7 0.00394 0.00000 0.00482
K8 0.00038 0.00000 0.00061
K9 0.00058 0.00000 -0.00013
K10 0.00358 0.00000 -0.00519
K11 0.00449 0.00000 0.00551
K12 -0.00002 0.00000 -0.00031
V1 0.06129 -0.00001 -0.01059
V2 0.05750 -0.00001 -0.00073
V3 0.06372 -0.00001 0.00177
Nb1 0.00356 0.00004 -0.01314
Nb2 -0.00275 0.00004 -0.01706
Nb3 0.00880 0.00004 -0.00720
Sb1 0.00828 0.00001 0.01957
Sb2 0.00123 0.00001 -0.00561
Sb3 0.00583 0.00001 -0.02203
Ta1 0.01370 -0.00003 0.00628
Ta2 0.00917 -0.00004 0.00119
Ta3 0.00024 -0.00004 0.01740

strain zz -1%
b1 5×3×2 -0.27092348 228.92390026 228.65297679
b2 5×3×2 -0.54187329 220.84780053 220.30592724
b3 5×3×2 -0.19860972 221.71199218 221.51338246
stress -0.8846 -0.8632 -4.3818 0.0000 0.0015 0.0001
O1 0.00418 0.00000 0.03396
O2 0.01133 -0.01493 0.00055
O3 0.01135 0.01490 0.00054
O4 0.07528 0.00000 -0.02168
O5 -0.03185 0.02931 -0.00189
O6 -0.03185 -0.02931 -0.00189
O7 0.07648 0.00000 0.06542
O8 -0.00975 0.00441 -0.00241
O9 -0.00977 -0.00438 -0.00241
O10 0.00622 0.00000 -0.08109
O11 0.01016 -0.00969 -0.00242
O12 0.01017 0.00966 -0.00242
O13 0.00447 0.00000 0.01828
O14 -0.00028 -0.00421 0.00197
O15 -0.00029 0.00421 0.00197
O16 0.07373 -0.00001 -0.09183
O17 -0.02879 0.02685 0.00255
O18 -0.02878 -0.02685 0.00256
O19 0.07764 0.00000 0.11911
O20 0.01054 -0.01436 -0.00302
O21 0.01055 0.01433 -0.00302
O22 0.00234 0.00000 0.02824
O23 0.00013 -0.00067 -0.00032
O24 0.00013 0.00067 -0.00032
O25 0.00259 0.00000 -0.07202
O26 -0.00677 0.00244 0.00364
O27 -0.00678 -0.00241 0.00364
O28 0.07457 0.00000 -0.11955
O29 -0.03072 0.02696 0.00014
O30 -0.03072 -0.02696 0.00014
O31 0.07627 0.00000 0.02379
O32 0.00163 -0.00561 -0.00217
O33 0.00162 0.00561 -0.00217
O34 0.00715 0.00000 0.04543
O35 -0.00863 0.00804 0.00150
O36 -0.00864 -0.00801 0.00150
K1 -0.00001 0.00000 0.00075
K2 -0.00444 0.00000 0.00450
K3 -0.00199 0.00000 -0.00372
K4 -0.00028 0.00000 0.00004
K5 -0.00033 0.00000 0.00000
K6 -0.00269 0.00000 0.00406
K7 -0.00428 0.00000 -0.00453
K8 -0.00054 0.00000 0.00032
K9 -0.00072 0.00000 0.00020
K10 -0.00424 0.00000 0.00472
K11 -0.00501 0.00000 -0.00512
K12 -0.00019 0.00000 0.00108
V1 -0.07171 0.00000 0.00991
V2 -0.06871 0.00000 0.00168
V3 -0.07305 0.00000 -0.00237
Nb1 -0.00725 0.00004 0.01248
Nb2 0.00010 0.00004 0.02309
Nb3 -0.01190 0.00004 0.01511
Sb1 -0.01185 0.00001 -0.02601
Sb2 -0.00341 0.00001 0.00754
Sb3 -0.00837 0.00001 0.02968
Ta1 -0.01742 -0.00004 -0.00074
Ta2 -0.01334 -0.00004 -0.00067
Ta3 -0.00363 -0.00004 -0.01624

strain yz +2%
b1 5×3×2 -0.26745785 228.92390012 228.65644227
b2 5×3×2 -0.53577447 220.84780053 220.31202606
b3 5×3×2 -0.19874999 221.71199218 221.51324219
stress -0.0262 -0.0309 -0.0323 2.1641 0.0000 -0.0008
O1 0.00018 -0.00485 -0.00125
O2 -0.00425 0.00001 0.01395
O3 0.00449 -0.00074 -0.01324
O4 0.00085 -0.02350 0.00030
O5 -0.00233 -0.00043 -0.05368
O6 0.00051 0.00178 0.05399
O7 0.00040 0.00904 -0.00168
O8 0.00547 -0.00137 0.00335
O9 -0.00389 0.00125 -0.00470
O10 0.00019 0.00795 0.00043
O11 -0.00030 0.00050 0.00398
O12 0.00039 -0.00068 -0.00448
O13 0.00022 0.00079 -0.00110
O14 -0.00319 -0.00111 0.01054
O15 0.00380 -0.00020 -0.01023
O16 0.00047 -0.00110 0.00058
O17 0.00068 -0.00233 -0.05056
O18 -0.00230 0.00020 0.05066
O19 0.00051 0.00097 -0.00219
O20 0.00484 0.00050 0.01065
O21 -0.00484 -0.00031 -0.01219
O22 0.00017 -0.00460 -0.00273
O23 0.00079 -0.00009 0.00362
O24 0.00019 0.00056 -0.00414
O25 0.00025 0.00713 0.00165
O26 -0.00317 -0.00127 0.00616
O27 0.00543 0.00185 -0.00563
O28 0.00033 -0.00431 0.00067
O29 -0.00019 -0.00163 -0.05165
O30 -0.00225 0.00076 0.05207
O31 0.00077 0.02320 0.00007
O32 0.00448 0.00025 0.01230
O33 -0.00400 0.00114 -0.01333
O34 0.00020 -0.00759 -0.00236
O35 0.00158 -0.00111 -0.00449
O36 0.00048 0.00137 0.00408
K1 -0.00004 0.01147 -0.00042
K2 0.00078 0.01424 -0.00055
K3 0.00066 -0.00169 0.00006
K4 -0.00016 -0.01003 0.00066
K5 -0.00017 -0.00860 0.00017
K6 0.00055 0.00156 -0.00019
K7 0.00044 -0.01235 0.00027
K8 -0.00001 -0.00187 0.00053
K9 -0.00004 -0.00035 0.00008
K10 0.00030 0.01088 -0.00030
K11 0.00061 -0.01239 0.00035
K12 0.00000 0.00891 0.00010
V1 -0.00014 0.00493 -0.00055
V2 -0.00078 0.00081 0.00049
V3 0.00027 -0.00686 -0.00044
Nb1 -0.00134 -0.00728 -0.00038
Nb2 -0.00155 -0.00098 0.00249
Nb3 -0.00098 0.00484 0.00327
Sb1 -0.00124 0.00042 -0.00171
Sb2 -0.00102 0.00229 0.00077
Sb3 -0.00069 0.00062 0.00234
Ta1 -0.00059 0.00655 0.00239
Ta2 -0.00093 -0.00626 0.00030
Ta3 -0.00133 -0.00084 0.00090

strain yz -2%
b1 5×3×2 -0.26828957 228.92390012 228.65561055
b2 5×3×2 -0.53577452 220.84780053 220.31202601
b3 5×3×2 -0.19874997 221.71199218 221.51324221
stress -0.0262 -0.0309 -0.0323 -2.1641 0.0000 0.0009
O1 0.00018 0.00485 -0.00125
O2 0.00447 0.00071 -0.01323
O3 -0.00424 -0.00004 0.01395
O4 0.00085 0.02351 0.00031
O5 0.00050 -0.00178 0.05399
O6 -0.00232 0.00043 -0.05368
O7 0.00039 -0.00905 -0.00167
O8 -0.00388 -0.00122 -0.00470
O9 0.00546 0.00140 0.00334
O10 0.00020 -0.00796 0.00043
O11 0.00038 0.00065 -0.00447
O12 -0.00029 -0.00053 0.00398
O13 0.00022 -0.00079 -0.00110
O14 0.00380 0.00020 -0.01023
O15 -0.00319 0.00111 0.01054
O16 0.00047 0.00109 0.00058
O17 -0.00230 -0.00019 0.05066
O18 0.00068 0.00234 -0.05056
O19 0.00051 -0.00097 -0.00219
O20 -0.00485 0.00027 -0.01219
O21 0.00485 -0.00054 0.01065
O22 0.00017 0.00460 -0.00273
O23 0.00019 -0.00056 -0.00414
O24 0.00079 0.00009 0.00362
O25 0.00025 -0.00713 0.00165
O26 0.00544 -0.00182 -0.00563
O27 -0.00317 0.00130 0.00615
O28 0.00033 0.00430 0.00067
O29 -0.00225 -0.00075 0.05207
O30 -0.00019 0.00163 -0.05165
O31 0.00077 -0.02319 0.00008
O32 -0.00400 -0.00114 -0.01333
O33 0.00447 -0.00025 0.01230
O34 0.00020 0.00759 -0.00236
O35 0.00049 -0.00134 0.00407
O36 0.00157 0.00114 -0.00449
K1 -0.00004 -0.01147 -0.00042
K2 0.00078 -0.01424 -0.00055
K3 0.00066 0.00169 0.00006
K4 -0.00016 0.01003 0.00066
K5 -0.00017 0.00860 0.00017
K6 0.00055 -0.00156 -0.00019
K7 0.00044 0.01235 0.00027
K8 -0.00001 0.00187 0.00053
K9 -0.00004 0.00035 0.00008
K10 0.00030 -0.01088 -0.00030
K11 0.00061 0.01240 0.00035
K12 0.00000 -0.00890 0.00010
V1 -0.00014 -0.00494 -0.00056
V2 -0.00078 -0.00082 0.00048
V3 0.00027 0.00685 -0.00045
Nb1 -0.00134 0.00737 -0.00038
Nb2 -0.00155 0.00105 0.00249
Nb3 -0.00098 -0.00475 0.00327
Sb1 -0.00124 -0.00041 -0.00171
Sb2 -0.00102 -0.00228 0.00077
Sb3 -0.00069 -0.00061 0.00233
Ta1 -0.00059 -0.00662 0.00239
Ta2 -0.00093 0.00619 0.00030
Ta3 -0.00133 0.00076 0.00090

strain xz +2%
b1 5×3×2 -0.26780591 228.92390026 228.65609435
b2 5×3×2 -0.53563842 220.84780053 220.31216211
b3 5×3×2 -0.19105744 221.71199218 221.52093474
stress -0.0337 -0.0277 -0.0406 0.0000 2.1867 0.0001
O1 -0.00322 0.00000 0.03164
O2 0.00009 -0.00511 0.00576
O3 0.00011 0.00508 0.00576
O4 -0.03328 0.00000 -0.09505
O5 0.00306 0.00145 0.05448
O6 0.00307 -0.00145 0.05448
O7 0.01516 -0.00001 -0.07994
O8 0.00018 0.00374 0.01646
O9 0.00016 -0.00372 0.01646
O10 0.00801 0.00000 0.02427
O11 0.00052 -0.00031 0.00584
O12 0.00053 0.00028 0.00584
O13 0.00167 0.00000 0.03893
O14 -0.00076 -0.00354 0.00937
O15 -0.00076 0.00354 0.00937
O16 -0.00573 0.00000 -0.07200
O17 -0.00111 0.00295 0.05249
O18 -0.00110 -0.00294 0.05250
O19 0.00988 0.00000 -0.09091
O20 -0.00065 0.00615 0.00708
O21 -0.00063 -0.00618 0.00708
O22 -0.00382 0.00000 0.02758
O23 -0.00138 0.00164 0.00666
O24 -0.00138 -0.00164 0.00666
O25 0.00693 0.00000 0.02578
O26 0.00169 -0.00474 0.01488
O27 0.00168 0.00476 0.01488
O28 -0.00971 0.00000 -0.07883
O29 -0.00383 0.00148 0.05387
O30 -0.00382 -0.00147 0.05387
O31 0.03696 0.00000 -0.10409
O32 0.00042 0.00438 0.00562
O33 0.00042 -0.00438 0.00562
O34 -0.00746 0.00000 0.03429
O35 0.00162 -0.00096 0.01605
O36 0.00161 0.00099 0.01605
K1 -0.00748 0.00000 -0.00408
K2 -0.00468 0.00000 0.01420
K3 -0.00922 0.00000 0.00830
K4 0.00465 0.00000 -0.00778
K5 0.00593 0.00000 -0.00854
K6 0.00683 0.00000 0.00852
K7 -0.00391 0.00000 0.01047
K8 0.00115 0.00000 -0.00503
K9 0.00324 0.00000 -0.00562
K10 0.00287 0.00000 0.00938
K11 -0.00019 0.00000 0.01565
K12 -0.00928 0.00000 -0.00353
V1 0.00863 -0.00001 0.04445
V2 0.00134 -0.00001 0.04010
V3 -0.00579 -0.00001 0.04773
Nb1 -0.01040 0.00004 -0.03731
Nb2 -0.00149 0.00004 -0.04776
Nb3 0.00435 0.00004 -0.04042
Sb1 -0.00271 0.00001 -0.02553
Sb2 -0.00299 0.00000 -0.03767
Sb3 -0.00069 0.00001 -0.01938
Ta1 0.00821 -0.00004 -0.02851
Ta2 -0.00648 -0.00004 -0.04069
Ta3 0.00276 -0.00004 -0.04575

strain xz -2%
b1 5×3×2 -0.26796293 228.92390026 228.65593733
b2 5×3×2 -0.53595235 220.84780053 220.31184817
b3 5×3×2 -0.20643838 221.71199218 221.50555380
stress -0.0307 -0.0250 -0.0352 0.0000 -2.1867 0.0001
O1 0.00434 0.00000 -0.03409
O2 -0.00119 0.00567 -0.00505
O3 -0.00117 -0.00570 -0.00505
O4 0.03682 0.00000 0.10096
O5 -0.00303 0.00125 -0.05416
O6 -0.00302 -0.00125 -0.05416
O7 -0.01259 0.00000 0.07257
O8 0.00171 -0.00485 -0.01760
O9 0.00170 0.00488 -0.01761
O10 -0.00694 0.00000 -0.02358
O11 -0.00165 0.00076 -0.00646
O12 -0.00163 -0.00079 -0.00646
O13 -0.00018 0.00000 -0.04102
O14 0.00091 0.00342 -0.00916
O15 0.00090 -0.00341 -0.00916
O16 0.00837 -0.00001 0.07712
O17 0.00149 -0.00047 -0.05234
O18 0.00150 0.00047 -0.05234
O19 -0.00723 0.00000 0.08234
O20 -0.00065 -0.00546 -0.00872
O21 -0.00063 0.00543 -0.00871
O22 0.00476 0.00000 -0.03290
O23 0.00200 -0.00206 -0.00713
O24 0.00200 0.00206 -0.00713
O25 -0.00589 0.00000 -0.02251
O26 0.00081 0.00309 -0.01451
O27 0.00080 -0.00306 -0.01451
O28 0.01209 0.00000 0.08450
O29 0.00320 0.00113 -0.05353
O30 0.00320 -0.00113 -0.05353
O31 -0.03354 0.00000 0.09881
O32 -0.00035 -0.00441 -0.00648
O33 -0.00035 0.00441 -0.00648
O34 0.00890 0.00000 -0.03899
O35 0.00082 -0.00053 -0.01646
O36 0.00080 0.00056 -0.01645
K1 0.00696 0.00000 0.00433
K2 0.00178 0.00000 -0.01488
K3 0.00653 0.00000 -0.00739
K4 -0.00442 0.00000 0.00815
K5 -0.00579 0.00000 0.00795
K6 -0.00962 0.00000 -0.00954
K7 0.00138 0.00000 -0.01022
K8 -0.00117 0.00000 0.00597
K9 -0.00320 0.00000 0.00563
K10 -0.00562 0.00000 -0.00984
K11 -0.00312 0.00000 -0.01532
K12 0.00876 0.00000 0.00479
V1 -0.00598 -0.00001 -0.04680
V2 -0.00022 -0.00001 -0.03896
V3 0.00906 -0.00001 -0.04742
Nb1 0.00709 0.00004 0.03680
Nb2 -0.00209 0.00004 0.05269
Nb3 -0.00726 0.00004 0.04656
Sb1 -0.00015 0.00001 0.02250
Sb2 0.00092 0.00001 0.03931
Sb3 -0.00086 0.00001 0.02366
Ta1 -0.00946 -0.00004 0.03305
Ta2 0.00425 -0.00004 0.04152
Ta3 -0.00524 -0.00004 0.04751

strain xy +2%
b1 5×3×2 -0.28833867 228.92390012 228.63556145
b2 5×3×2 -0.53577268 220.84780053 220.31202785
b3 5×3×2 -0.19875700 221.71199218 221.51323518
stress -0.1649 -0.1745 -0.0337 -0.0008 0.0001 3.2764
O1 0.00010 0.00373 -0.00073
O2 0.00871 -0.00054 -0.00163
O3 -0.00690 0.00092 0.00253
O4 0.00028 -0.02061 0.00080
O5 -0.27734 0.36131 0.00078
O6 0.25491 0.32822 -0.00057
O7 0.00008 -0.01486 -0.00187
O8 -0.05540 0.05690 0.00018
O9 0.05047 0.05132 -0.00174
O10 0.00024 -0.00327 -0.00015
O11 0.01753 -0.01231 0.00207
O12 -0.01469 -0.00983 -0.00242
O13 0.00022 -0.00029 -0.00149
O14 0.02597 -0.02275 0.00248
O15 -0.02282 -0.01968 -0.00153
O16 0.00020 -0.01394 -0.00015
O17 -0.28810 0.37397 0.00134
O18 0.26441 0.33950 -0.00110
O19 0.00036 -0.02090 -0.00169
O20 0.00905 0.00044 0.00427
O21 -0.00718 0.00182 -0.00581
O22 0.00008 0.00404 -0.00252
O23 0.02740 -0.02689 0.00061
O24 -0.02357 -0.02356 -0.00101
O25 0.00029 -0.00299 0.00138
O26 -0.05344 0.05287 -0.00018
O27 0.04911 0.04808 0.00106
O28 0.00012 -0.02114 0.00069
O29 -0.28635 0.36985 0.00048
O30 0.26230 0.33600 0.00011
O31 0.00016 -0.02143 -0.00031
O32 0.00781 -0.00222 -0.00070
O33 -0.00678 -0.00161 -0.00072
O34 0.00019 -0.00129 -0.00212
O35 -0.04271 0.03987 -0.00056
O36 0.03938 0.03585 0.00017
K1 -0.00011 -0.00052 -0.00009
K2 -0.00017 -0.00713 0.00019
K3 -0.00024 -0.00819 -0.00032
K4 -0.00009 0.00126 0.00040
K5 -0.00013 0.00114 -0.00007
K6 -0.00032 -0.00735 0.00022
K7 -0.00036 -0.00517 -0.00035
K8 -0.00006 -0.00034 0.00046
K9 -0.00004 0.00008 0.00001
K10 -0.00048 -0.00562 0.00025
K11 -0.00038 -0.00761 -0.00032
K12 -0.00010 -0.00074 0.00040
V1 0.02371 -0.64631 -0.00033
V2 0.02318 -0.66105 0.00036
V3 0.02483 -0.65949 -0.00065
Nb1 -0.00023 -0.02468 -0.00057
Nb2 -0.00105 -0.01135 0.00273
Nb3 0.00101 -0.04722 0.00382
Sb1 -0.00024 -0.02702 -0.00208
Sb2 -0.00107 -0.00677 0.00066
Sb3 0.00018 -0.02616 0.00257
Ta1 0.00049 -0.02634 0.00266
Ta2 -0.00083 -0.00338 -0.00046
Ta3 -0.00199 0.01538 0.00059

strain xy -2%
b1 5×3×2 -0.24740703 228.92390012 228.67649309
b2 5×3×2 -0.53577399 220.84780053 220.31202654
b3 5×3×2 -0.19875702 221.71199218 221.51323516
stress -0.1649 -0.1745 -0.0337 0.0008 0.0001 -3.2763
O1 0.00010 -0.00373 -0.00074
O2 -0.00691 -0.00095 0.00253
O3 0.00871 0.00050 -0.00163
O4 0.00028 0.02061 0.00080
O5 0.25490 -0.32821 -0.00057
O6 -0.27734 -0.36132 0.00078
O7 0.00008 0.01485 -0.00187
O8 0.05048 -0.05129 -0.00174
O9 -0.05541 -0.05687 0.00018
O10 0.00024 0.00326 -0.00015
O11 -0.01470 0.00980 -0.00242
O12 0.01753 0.01227 0.00207
O13 0.00022 0.00029 -0.00149
O14 -0.02282 0.01968 -0.00153
O15 0.02597 0.02276 0.00248
O16 0.00020 0.01392 -0.00015
O17 0.26441 -0.33949 -0.00110
O18 -0.28811 -0.37398 0.00134
O19 0.00036 0.02090 -0.00169
O20 -0.00720 -0.00185 -0.00581
O21 0.00905 -0.00048 0.00426
O22 0.00008 -0.00404 -0.00252
O23 -0.02357 0.02357 -0.00101
O24 0.02740 0.02689 0.00061
O25 0.00029 0.00299 0.00138
O26 0.04912 -0.04805 0.00106
O27 -0.05345 -0.05283 -0.00018
O28 0.00012 0.02114 0.00070
O29 0.26229 -0.33600 0.00011
O30 -0.28635 -0.36986 0.00048
O31 0.00016 0.02144 -0.00031
O32 -0.00677 0.00161 -0.00072
O33 0.00781 0.00222 -0.00070
O34 0.00019 0.00129 -0.00212
O35 0.03940 -0.03583 0.00017
O36 -0.04272 -0.03984 -0.00055
K1 -0.00011 0.00052 -0.00009
K2 -0.00017 0.00713 0.00019
K3 -0.00024 0.00819 -0.00032
K4 -0.00009 -0.00127 0.00040
K5 -0.00013 -0.00115 -0.00007
K6 -0.00032 0.00735 0.00022
K7 -0.00036 0.00516 -0.00035
K8 -0.00006 0.00034 0.00046
K9 -0.00004 -0.00008 0.00001
K10 -0.00048 0.00562 0.00025
K11 -0.00038 0.00761 -0.00032
K12 -0.00010 0.00074 0.00041
V1 0.02372 0.64631 -0.00033
V2 0.02318 0.66105 0.00037
V3 0.02484 0.65950 -0.00065
Nb1 -0.00023 0.02476 -0.00057
Nb2 -0.00104 0.01143 0.00273
Nb3 0.00102 0.04731 0.00383
Sb1 -0.00024 0.02703 -0.00208
Sb2 -0.00107 0.00678 0.00066
Sb3 0.00018 0.02617 0.00257
Ta1 0.00048 0.02627 0.00266
Ta2 -0.00083 0.00330 -0.00046
Ta3 -0.00199 -0.01546 0.00058
```

A change of one cycle is a polarisation of one electron's charge times that vector over the volume. For the strain xz the phases change by 0.00016, 0.00031, 0.01538 over 4%. Multiplying by the unstrained vectors, dividing by 740.13 Å³ and by the strain, and taking 1 e/Å² as 16.022 C/m² gives -0.001, 0.000, -0.130 C/m² along x, y and z. Here and below a 3×6 matrix has the polarisation along x, y and z as rows and the strains xx, yy, zz, yz, xz and xy as columns. With the atoms held, and averaged over the symmetry, the piezoelectric tensor e in C/m² is:

```
-0.044   0.063  -0.108   0.000  -0.001   0.000
 0.000   0.000   0.000  -0.003   0.000   0.124
-0.003  -0.004   0.005   0.000  -0.130   0.000
```

Real atoms don't stay put. The strain's forces on them, Λ, shift them by Φ⁻¹Λ, where Φ is the force constants, and the Born charges turn those shifts into a polarisation. The shifts, in Å for a strain of 1, are the following for one atom of each site, along x, y and z:

| Site | xx | yy | zz | yz | xz | xy |
| --- | --- | --- | --- | --- | --- | --- |
| O1 | 0.02 0.00 -0.06 | 0.06 0.00 -0.03 | -0.25 0.00 0.02 | 0.00 -0.04 0.00 | 0.00 0.00 -0.02 | 0.00 -0.06 0.00 |
| O2 | 0.01 0.02 -0.11 | 0.00 0.03 -0.06 | -0.10 0.07 0.30 | -0.02 -0.01 0.07 | 0.00 -0.03 0.00 | 0.07 -0.04 0.00 |
| O4 | 0.43 0.00 -0.17 | 0.39 0.00 -0.07 | -1.09 0.00 0.35 | 0.00 -0.12 0.00 | -0.04 0.00 -0.15 | 0.00 0.03 0.00 |
| O5 | 0.22 -0.21 0.16 | -0.03 -1.05 0.03 | 0.89 0.08 -0.16 | 0.01 -0.05 -0.35 | -0.05 0.04 0.39 | -0.26 0.70 -0.02 |
| O7 | -0.08 0.00 0.18 | 0.18 0.00 0.07 | -0.65 0.00 -0.57 | 0.00 -0.04 0.00 | -0.06 0.00 0.01 | 0.00 -0.02 0.00 |
| O8 | 0.22 -0.06 0.05 | 0.13 -0.14 0.06 | -0.07 0.09 -0.15 | 0.01 0.01 0.08 | 0.02 0.01 0.02 | -0.03 0.14 -0.01 |
| O10 | 0.15 0.00 0.04 | 0.10 0.00 0.04 | -0.32 0.00 0.12 | 0.00 0.07 0.00 | 0.04 0.00 -0.06 | 0.00 -0.03 0.00 |
| O11 | -0.04 0.02 0.03 | 0.00 0.06 -0.01 | -0.20 0.01 -0.02 | -0.01 -0.01 0.02 | 0.00 0.00 -0.01 | 0.05 -0.09 0.03 |
| O13 | 0.01 0.00 0.06 | 0.01 0.00 0.06 | -0.26 0.00 0.09 | 0.00 0.02 0.00 | -0.01 0.00 0.06 | 0.00 -0.11 0.00 |
| O14 | -0.02 0.03 -0.06 | -0.01 0.02 -0.02 | -0.09 0.09 0.27 | -0.02 0.01 0.09 | -0.04 -0.01 0.02 | 0.03 -0.15 -0.01 |
| O16 | 0.02 0.00 0.05 | 0.16 0.00 0.08 | -0.75 0.00 0.56 | 0.00 0.08 0.00 | 0.05 0.00 0.00 | 0.00 -0.09 0.00 |
| O17 | 0.43 -0.26 0.01 | 0.08 -1.10 0.00 | 0.95 0.03 -0.04 | 0.02 0.01 -0.40 | 0.00 0.00 0.44 | -0.22 0.68 0.03 |
| O19 | 0.15 0.00 0.05 | 0.26 0.00 -0.02 | -0.78 0.00 -0.65 | 0.00 -0.10 0.00 | -0.12 0.00 -0.07 | 0.00 -0.03 0.00 |
| O20 | -0.02 0.04 0.18 | 0.00 0.04 0.05 | -0.10 0.09 -0.33 | 0.02 -0.01 0.08 | 0.01 0.03 0.06 | 0.09 -0.03 0.05 |
| O22 | 0.04 0.00 0.08 | 0.13 0.00 0.03 | -0.21 0.00 -0.33 | 0.00 -0.07 0.00 | -0.07 0.00 -0.04 | 0.00 0.03 0.00 |
| O23 | -0.02 0.02 0.04 | 0.01 0.05 0.04 | -0.17 0.00 -0.01 | 0.00 0.00 0.03 | -0.04 0.03 -0.02 | 0.05 -0.20 -0.03 |
| O25 | 0.15 0.00 -0.07 | 0.14 0.00 -0.04 | -0.27 0.00 0.47 | 0.00 0.08 0.00 | 0.02 0.00 -0.06 | 0.00 0.00 0.00 |
| O26 | 0.22 -0.07 -0.09 | 0.13 -0.14 -0.06 | -0.11 0.09 0.25 | 0.00 0.01 0.08 | -0.02 -0.02 0.06 | -0.07 0.12 0.02 |
| O28 | 0.09 0.00 -0.13 | 0.27 0.00 -0.02 | -0.67 0.00 0.74 | 0.00 0.07 0.00 | 0.04 0.00 -0.04 | 0.00 0.00 0.00 |
| O29 | 0.32 -0.26 -0.14 | 0.02 -1.09 -0.02 | 0.93 0.06 0.20 | -0.02 0.03 -0.36 | 0.04 -0.04 0.36 | -0.29 0.73 0.00 |
| O31 | 0.49 0.00 0.13 | 0.41 0.00 0.05 | -1.08 0.00 -0.33 | 0.00 0.13 0.00 | 0.13 0.00 -0.14 | 0.00 0.03 0.00 |
| O32 | 0.04 -0.03 0.09 | 0.03 -0.06 0.06 | -0.04 0.07 -0.25 | 0.02 0.00 0.07 | 0.00 0.03 0.00 | -0.02 -0.03 -0.02 |
| O34 | 0.02 0.00 0.06 | 0.01 0.00 0.02 | -0.25 0.00 -0.29 | 0.00 -0.06 0.00 | -0.06 0.00 0.06 | 0.00 -0.13 0.00 |
| O35 | 0.18 -0.06 -0.03 | 0.12 -0.11 0.00 | -0.19 0.03 0.08 | 0.01 0.02 0.00 | 0.01 -0.02 0.06 | -0.09 0.06 0.02 |
| K1 | -0.01 0.00 -0.16 | -0.06 0.00 0.07 | -0.17 0.00 0.15 | 0.00 0.13 0.00 | -0.10 0.00 -0.11 | 0.00 -0.01 0.00 |
| K2 | -0.31 0.00 -0.01 | -0.20 0.00 0.16 | 0.28 0.00 0.20 | 0.00 0.17 0.00 | -0.03 0.00 0.13 | 0.00 -0.10 0.00 |
| K3 | -0.38 0.00 -0.22 | -0.31 0.00 -0.09 | 0.30 0.00 -0.19 | 0.00 0.00 0.00 | -0.12 0.00 0.08 | 0.00 -0.09 0.00 |
| K4 | -0.09 0.00 0.12 | 0.00 0.00 -0.07 | -0.06 0.00 -0.19 | 0.00 -0.12 0.00 | 0.07 0.00 -0.15 | 0.00 -0.02 0.00 |
| K5 | 0.04 0.00 0.07 | 0.09 0.00 -0.07 | -0.11 0.00 0.17 | 0.00 -0.09 0.00 | 0.05 0.00 -0.15 | 0.00 -0.07 0.00 |
| K6 | -0.28 0.00 0.22 | -0.24 0.00 0.10 | 0.29 0.00 0.19 | 0.00 -0.01 0.00 | 0.10 0.00 0.07 | 0.00 -0.11 0.00 |
| K7 | -0.43 0.00 -0.10 | -0.15 0.00 -0.23 | 0.42 0.00 -0.17 | 0.00 -0.15 0.00 | -0.09 0.00 0.11 | 0.00 -0.20 0.00 |
| K8 | 0.05 0.00 0.05 | 0.03 0.00 0.00 | -0.12 0.00 -0.17 | 0.00 -0.02 0.00 | 0.06 0.00 -0.14 | 0.00 -0.12 0.00 |
| K9 | 0.04 0.00 0.02 | 0.02 0.00 0.02 | -0.13 0.00 0.09 | 0.00 -0.01 0.00 | 0.09 0.00 -0.13 | 0.00 -0.06 0.00 |
| K10 | -0.39 0.00 0.17 | -0.16 0.00 0.22 | 0.42 0.00 0.16 | 0.00 0.10 0.00 | 0.13 0.00 0.11 | 0.00 -0.16 0.00 |
| K11 | -0.32 0.00 -0.09 | -0.22 0.00 -0.18 | 0.26 0.00 -0.20 | 0.00 -0.12 0.00 | 0.02 0.00 0.12 | 0.00 -0.18 0.00 |
| K12 | -0.01 0.00 -0.19 | -0.06 0.00 0.00 | -0.21 0.00 -0.16 | 0.00 0.10 0.00 | -0.13 0.00 -0.10 | 0.00 -0.08 0.00 |
| V1 | -0.82 0.00 0.00 | -0.46 0.00 -0.02 | 0.86 0.00 -0.02 | 0.00 -0.06 0.00 | -0.07 0.00 -0.07 | 0.00 -0.43 0.00 |
| V2 | -0.61 0.00 -0.05 | -0.33 0.00 -0.03 | 0.93 0.00 -0.10 | 0.00 0.00 0.00 | 0.01 0.00 -0.02 | 0.00 -0.46 0.00 |
| V3 | -0.72 0.00 -0.05 | -0.39 0.00 -0.02 | 0.88 0.00 0.02 | 0.00 0.05 0.00 | 0.05 0.00 -0.02 | 0.00 -0.35 0.00 |
| Nb1 | -0.12 0.00 -0.16 | -0.16 0.00 -0.08 | -0.04 0.00 0.22 | 0.00 -0.02 0.00 | 0.00 0.00 -0.23 | 0.00 -0.14 0.00 |
| Nb2 | -0.04 0.00 -0.07 | -0.01 0.00 -0.08 | -0.24 0.00 -0.26 | 0.00 -0.02 0.00 | 0.04 0.00 -0.26 | 0.00 0.00 0.00 |
| Nb3 | -0.28 0.00 0.05 | -0.27 0.00 0.01 | -0.02 0.00 -0.27 | 0.00 -0.01 0.00 | 0.02 0.00 -0.35 | 0.00 -0.31 0.00 |
| Sb1 | 0.02 0.00 -0.12 | -0.04 0.00 -0.06 | -0.04 0.00 0.51 | 0.00 0.00 0.00 | 0.00 0.00 -0.18 | 0.00 -0.08 0.00 |
| Sb2 | 0.08 0.00 -0.02 | 0.07 0.00 0.00 | -0.20 0.00 0.00 | 0.00 0.00 0.00 | 0.02 0.00 -0.14 | 0.00 0.00 0.00 |
| Sb3 | -0.07 0.00 0.11 | -0.11 0.00 0.04 | -0.02 0.00 -0.51 | 0.00 0.00 0.00 | 0.01 0.00 -0.15 | 0.00 -0.16 0.00 |
| Ta1 | -0.10 0.00 0.06 | -0.15 0.00 0.06 | 0.03 0.00 -0.29 | 0.00 0.01 0.00 | 0.02 0.00 -0.19 | 0.00 -0.23 0.00 |
| Ta2 | 0.04 0.00 -0.13 | -0.05 0.00 -0.09 | 0.04 0.00 0.19 | 0.00 0.00 0.00 | 0.01 0.00 -0.26 | 0.00 -0.08 0.00 |
| Ta3 | 0.13 0.00 0.00 | 0.10 0.00 0.03 | -0.17 0.00 0.19 | 0.00 0.01 0.00 | 0.04 0.00 -0.26 | 0.00 0.04 0.00 |

They add this to e, in C/m²:

```
-0.544  -0.554   0.320   0.000   0.048   0.000
 0.000   0.000   0.000  -0.011   0.000  -0.605
-0.113  -0.074  -0.084   0.000  -0.420   0.000
```

So the whole tensor is:

```
-0.588  -0.491   0.212   0.000   0.047   0.000
 0.000   0.000   0.000  -0.014   0.000  -0.481
-0.117  -0.078  -0.079   0.000  -0.550   0.000
```

Its largest entry has a size of 0.59 ± 0.02 C/m². Worked out again, it changes by 0.017 with every frequency raised by 1.62%, as the tests moved the first frozen mode, with its noise added in quadrature; by 0.006 with the Born charges raised by the program's estimate of their error. In quadrature those give 0.018.

The same shifts lower the elastic constants by ΛᵀΦ⁻¹Λ/V, from a mean of 372.1 GPa for C₁₁, C₂₂ and C₃₃ with the atoms held to 336.2. At zero field, in GPa, they are:

```
305.2  105.5   88.7    0.0   -0.1    0.0
105.5  309.5   83.7    0.0   -0.1    0.0
 88.7   83.7  393.9    0.0   -0.1    0.0
  0.0    0.0    0.0  106.6    0.0    0.0
 -0.1   -0.1   -0.1    0.0  106.5    0.0
  0.0    0.0    0.0    0.0    0.0  133.1
```

The response to a stress is d = e C⁻¹, in pC/N:

```
-1.84  -1.29   1.23   0.00   0.44   0.00
 0.00   0.00   0.00  -0.13   0.00  -3.61
-0.31  -0.12  -0.11   0.00  -5.16   0.00
```

Over all directions, the largest longitudinal coefficient, the charge on two faces for a force across them, is 2.4 ± 0.2 pC/N, along (-0.73, 0.68, -0.04). Worked out again, it changes by 0.10 with every frequency raised by 1.62%, as the tests moved the first frozen mode, with its noise added in quadrature; by 0.03 with the Born charges raised by the program's estimate of their error. In quadrature those give 0.11. The strained cells' mesh, cutoff and step weren't tested, and aren't in these error bars. In Kelvin's form, which doubles the shear constants, the lowest eigenvalue of the elastic constants is 201.6 GPa.

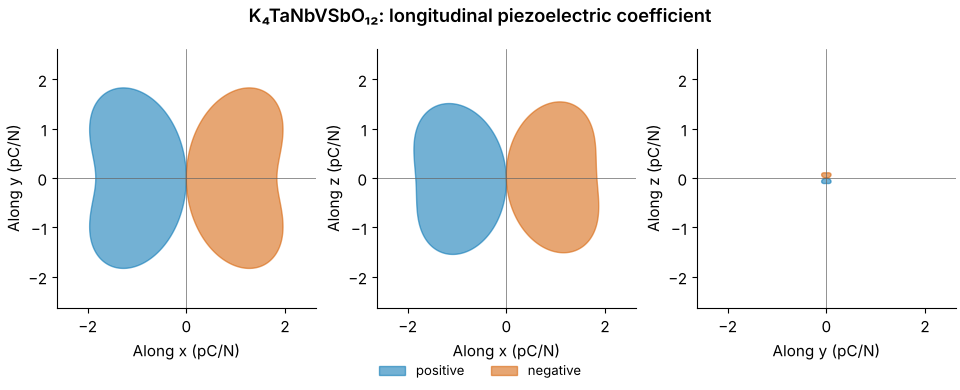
The longitudinal piezoelectric coefficient of polymorph S14 of K4TaNbVSbO12 in the three Cartesian planes. The distance from the centre is its size along that direction, and the colour its sign. A plane that looks empty has almost none.

## Polarisation

The point group m is polar. A polarisation has a meaning only against a non-polar reference, and the nearest centrosymmetric arrangement that was found in this cell needs an atom to move by 2.02 Å, so none is given.

## Second harmonics

Third-order perturbation theory in r²SCAN gives the electrons' static second-order susceptibility, half of which is the second-harmonic tensor. In pm/V, with the harmonic's polarisation as rows and the pump's pairs xx, yy, zz, yz, xz and xy as columns, it returned the susceptibility:

```
7.1489  2.9551  8.2986  0.0000  0.2271  0.0000
0.0000  0.0000  0.0000  0.3144  0.0000  2.9551
0.2271  0.3144  1.1032  0.0000  8.2986  0.0000
```

Halved and averaged over the symmetry, that is:

```
3.574  1.478  4.149  0.000  0.114  0.000
0.000  0.000  0.000  0.157  0.000  1.478
0.114  0.157  0.552  0.000  4.149  0.000
```

The largest static second-harmonic coefficient is d₁₃ = 4.15 ± 0.13 pm/V, and the root mean square for a powder is 3.71. That error bar is the program's own bound. These are the limits at long wavelength. The indices' dispersion, which decides whether the phases can be matched, isn't included.

The error bars are numerical, and rounded up. They leave out the functional's own error, which is usually the larger, and all effects of temperature.

These are this log's own runs. The modes and the unstrained crystal's tensors are from those of the earlier logs, whose wall times name their builds.

```
Our DFT code, r²SCAN+rVV10, the stress and forces of a strained cell: 60 atoms (Cm at rest), 5×3×2 k-points, 500 eV, 28 s (median of 12 runs) on one NVIDIA H100 GPU
```

## Limits

All values are at 0 K, for a single domain.
